# The vibrations of K2Ti3Al4SN8

The nominal charges in K2Ti3Al4SN8 are K +1, Ti +4, Al +3, S -2 and N -3. These are the harmonic vibrations of its low states, in a learned interatomic potential.

## S1, at 0.0 meV/atom

Harmonic phonons, in a supercell of 180 atoms: the mean frequency is 12.52 THz and the highest 26.73 THz.
This small supercell only interpolates most wave vectors, so imaginary modes in it are weak evidence of instability. They came out at q = (0, 0.5, 0.5), 1.88i THz (its cell is too large to follow); q = (0, 0.5, 0), 1.88i THz (its cell is too large to follow).
On the mesh, 0.1% of the modes came out below 0.3i THz. Imaginary modes count as real in what follows.
The zero-point energy is 77.7 meV/atom. The vibrational free energy is 54.6 meV/atom at 300 K and -133.2 at 900 K, with entropies of 2.02 and 4.86 k per atom.

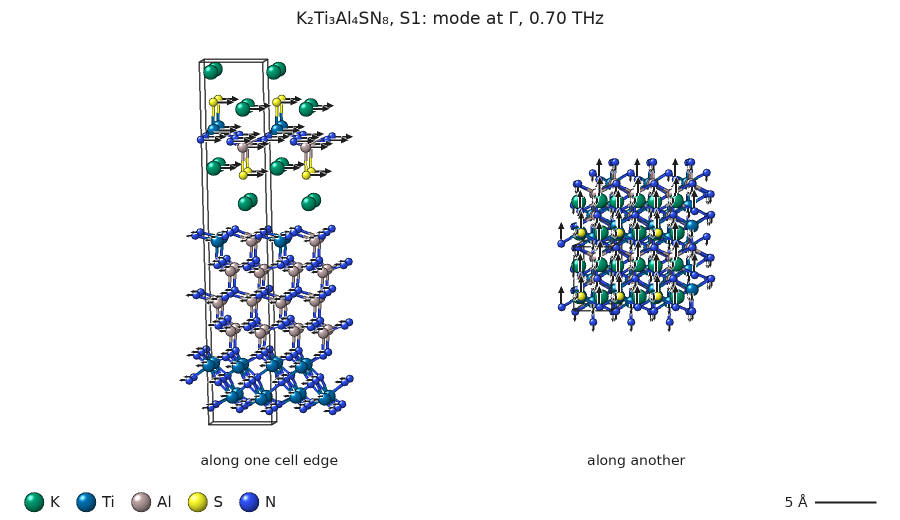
The lowest optical mode at Γ, in S1: 0.70 THz (23 cm⁻¹). By kinetic energy it is 25% Ti, 21% K, 18% S, 18% N and 17% Al. The arrows give the atoms' displacements, much enlarged and seen along two edges of the cell. Those under 15% of the largest are left out.

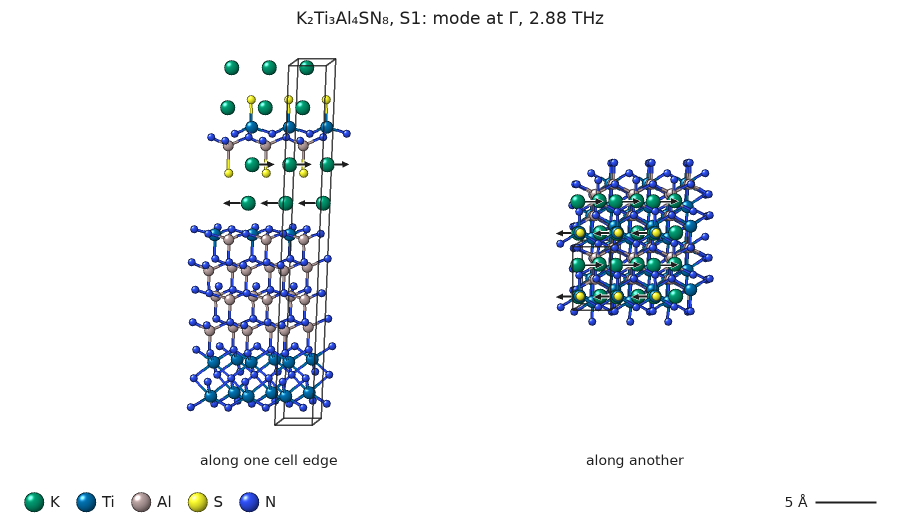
The mode at Γ in which K carries most of the motion, in S1: 2.88 THz (96 cm⁻¹). By kinetic energy it is 91% K. The arrows give the atoms' displacements, much enlarged and seen along two edges of the cell. Those under 15% of the largest are left out.

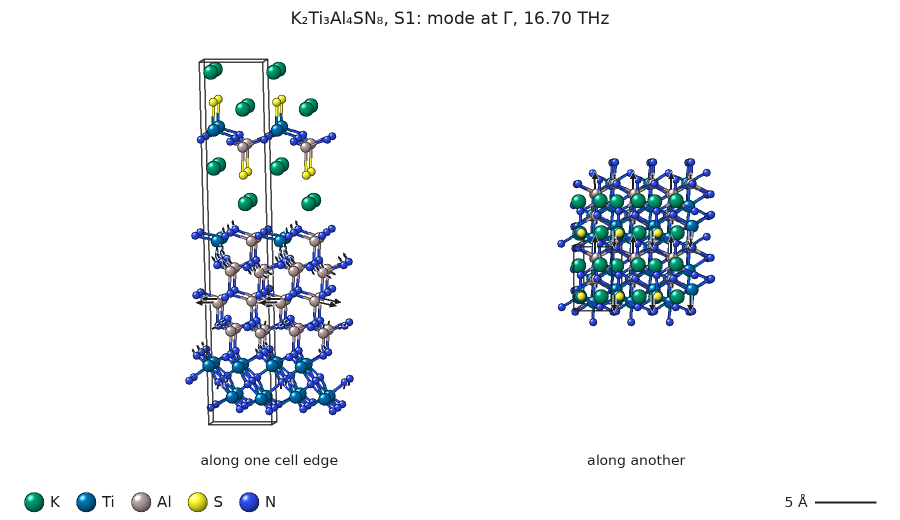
The mode at Γ in which Al carries most of the motion, in S1: 16.70 THz (557 cm⁻¹). By kinetic energy it is 81% Al and 14% N. The arrows give the atoms' displacements, much enlarged and seen along two edges of the cell. Those under 15% of the largest are left out.

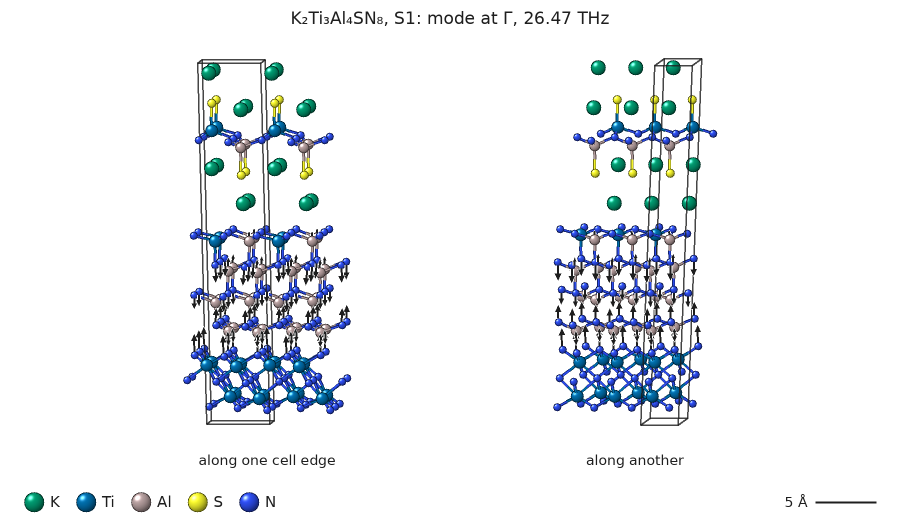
The highest mode at Γ, in S1: 26.47 THz (883 cm⁻¹). By kinetic energy it is 70% N and 28% Al. The arrows give the atoms' displacements, much enlarged and seen along two edges of the cell. Those under 15% of the largest are left out.

## S3, at +0.5 meV/atom

Harmonic phonons, in a supercell of 180 atoms: the mean frequency is 12.51 THz and the highest 26.71 THz.
This small supercell only interpolates most wave vectors, so imaginary modes in it are weak evidence of instability. They came out at q = (0, 0.5, 0.5), 4.20i THz (its cell is too large to follow); q = (0, 0.5, 0), 4.20i THz (its cell is too large to follow).
On the mesh, 0.1% of the modes came out below 0.3i THz. Imaginary modes count as real in what follows.
The zero-point energy is 77.7 meV/atom. The vibrational free energy is 54.8 meV/atom at 300 K and -132.5 at 900 K, with entropies of 2.01 and 4.85 k per atom.

## S27, at +8.1 meV/atom

Harmonic phonons, in a supercell of 180 atoms: the mean frequency is 12.49 THz and the highest 26.63 THz.
Unstable at q = (0, 0.5, 0), 3.91i THz (its cell is too large to follow); q = (0, 0.5, 0.5), 3.91i THz (its cell is too large to follow); q = (0, 0, 0.5), 0.70i THz (its cell is too large to follow); q = (0, 0, 0), 0.61i THz.
Following a mode lowered the energy by 5.6 meV/atom, so this is a saddle point.
On the mesh, 0.2% of the modes came out below 0.3i THz. Imaginary modes count as real in what follows.
The zero-point energy is 77.6 meV/atom. The vibrational free energy is 54.5 meV/atom at 300 K and -133.5 at 900 K, with entropies of 2.02 and 4.86 k per atom.

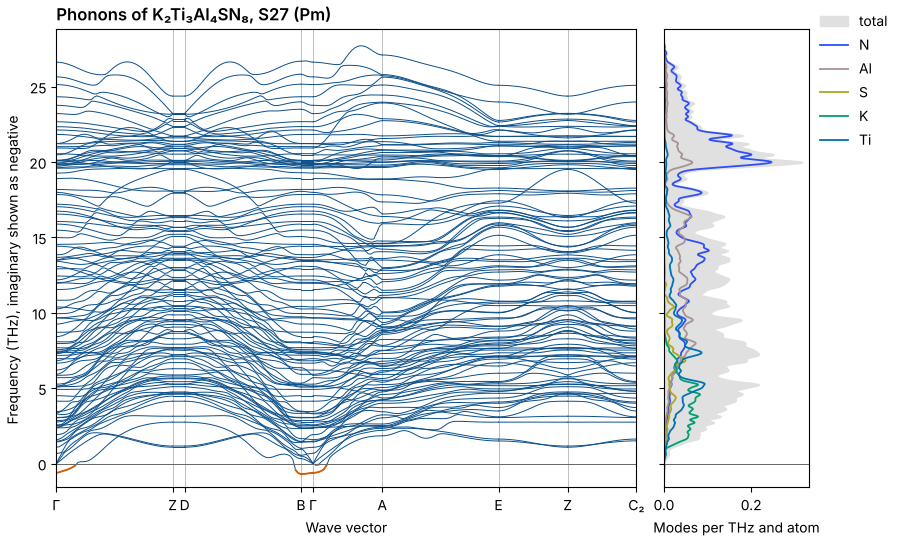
The phonon dispersion of S27, at +8.1 meV/atom, and its density of states by element, from finite displacements in a supercell of 1152 atoms in the learned potential, with no splitting of longitudinal and transverse optical modes at Γ. Branches fall to 0.70i THz, though under 0.05% of the mesh's modes lie below 0.3i THz, so it is dynamically unstable. The top tenth of the frequency range, which ends near 27.7 THz, is 77% N and 17% Al by kinetic energy.

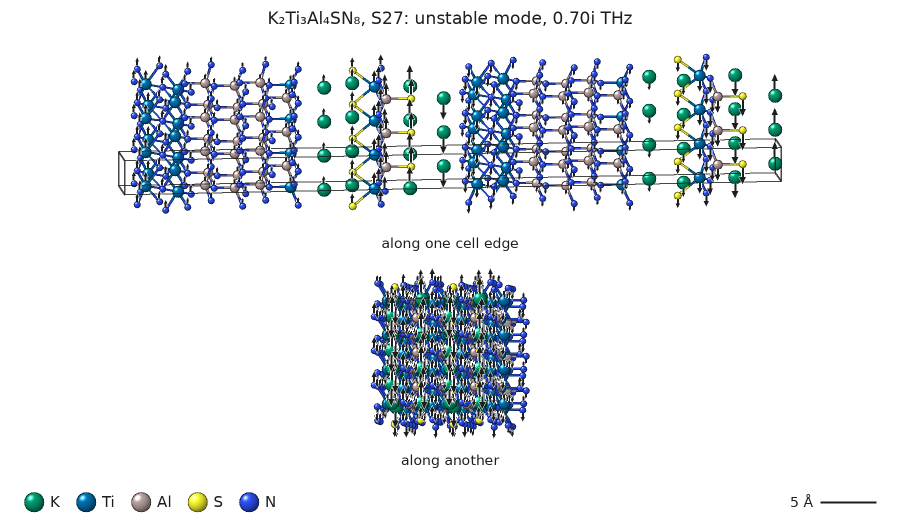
The softest mode of S27 among the wave vectors that the supercell holds, 0.70i THz at q = (0, 0, 0.5) in the primitive cell's axes, which is 33% K, 22% Ti, 16% N, 16% S and 13% Al by kinetic energy. Moved along it and relaxed in a doubled cell, the structure fell by 5.6 meV/atom. The arrows give the atoms' displacements, much enlarged and seen along two edges of the cell. Those under 15% of the largest are left out.
